# Inelastic neutron scattering: Eu3LuMg, polymorph F3

Eu3LuMg is treated as an alloy, with no charges.

The phonons here are calculated in the learned interatomic potential that was used for the structure search.

A neutron that creates a phonon loses that phonon's energy, so the scattering at each momentum transfer Q maps the spectrum. For one mode of angular frequency ω and eigenvector e, the strength is |Σ b·exp(−Q·U·Q/2)·(Q·e)/√m|²·(n + 1)·ħ/(2ω). Σ runs over the primitive cell's N atoms, b is the natural element's coherent scattering length in pymatgen's table, U the atom's mean square displacement, m its mass and n the mode's occupation. The dynamical matrix is taken at Q with the atoms' positions in its phases, so e already holds the phase factor through which the atoms interfere. S(Q, E) is the sum of the strengths in an energy bin, averaged over the directions of Q, and divided by N and by the bin's width. Modes under 0.1 THz are left out.

Polymorph F3's values are those of ordering F3-1 (Ama2, 30 atoms) alone. It stands for 100% of the weight at 300 K, which is its own and that of any other orderings that weren't calculated and are assigned to it. It is periodic, so disorder among the sites isn't included.

## Polymorph F3

The phonons are the learned potential's, from a supercell of 1200 atoms. In each of 40 shells of Q, 0.25 1/Å thick, 100 vectors were drawn at random. The table gives S(Q, E) in thousandths of fm² per meV and atom, averaged over ranges of Q in 1/Å. Empty rows are skipped. Below the optical modes the scattering comes from few of the vectors, and is the least sure. Warming fills the low modes, but its thermal factor also weakens every one-phonon line, so the warm spectrum can lie under the cold one at high energies.

| Energy (meV) | 20 K, Q 0 to 2 | 20 K, Q 2 to 4 | 20 K, Q 4 to 6 | 20 K, Q 6 to 8 | 20 K, Q 8 to 10 | 300 K, Q 2 to 10 |
| --- | --- | --- | --- | --- | --- | --- |
| 0.0 to 0.7 | 0.3 | 10.6 | 60.0 | 148.0 | 15.1 | 342.3 |
| 0.7 to 1.3 | 1.5 | 29.2 | 51.7 | 110.1 | 266.9 | 486.3 |
| 1.3 to 2.0 | 4.1 | 37.3 | 101.8 | 166.0 | 298.5 | 575.8 |
| 2.0 to 2.7 | 4.3 | 58.1 | 130.5 | 210.1 | 360.8 | 642.8 |
| 2.7 to 3.3 | 4.9 | 63.1 | 126.1 | 270.2 | 392.6 | 622.5 |
| 3.3 to 4.0 | 9.1 | 72.2 | 149.6 | 370.1 | 493.0 | 679.5 |
| 4.0 to 4.6 | 14.6 | 98.6 | 233.2 | 495.4 | 681.3 | 839.3 |
| 4.6 to 5.3 | 16.7 | 121.7 | 299.5 | 536.5 | 926.2 | 936.4 |
| 5.3 to 6.0 | 14.8 | 124.1 | 317.7 | 557.4 | 836.1 | 873.0 |
| 6.0 to 6.6 | 17.6 | 138.2 | 345.6 | 613.9 | 955.8 | 905.1 |
| 6.6 to 7.3 | 15.2 | 124.1 | 317.0 | 576.1 | 874.6 | 775.4 |
| 7.3 to 8.0 | 12.3 | 104.2 | 285.7 | 489.1 | 762.0 | 638.6 |
| 8.0 to 8.6 | 11.1 | 85.6 | 225.1 | 381.5 | 627.4 | 476.5 |
| 8.6 to 9.3 | 10.6 | 77.4 | 201.3 | 374.3 | 557.7 | 402.1 |
| 9.3 to 9.9 | 12.5 | 84.6 | 254.0 | 453.4 | 667.2 | 452.0 |
| 9.9 to 10.6 | 5.7 | 34.2 | 103.0 | 201.1 | 286.3 | 193.9 |
| 10.6 to 11.3 | 2.1 | 13.2 | 39.3 | 63.8 | 111.1 | 81.3 |
| 11.3 to 11.9 | 1.9 | 11.6 | 27.7 | 54.7 | 86.5 | 63.7 |
| 11.9 to 12.6 | 3.1 | 16.1 | 43.2 | 89.4 | 129.8 | 95.0 |
| 12.6 to 13.3 | 0.9 | 5.7 | 13.0 | 27.6 | 36.5 | 28.6 |
| 13.3 to 13.9 | 2.3 | 10.8 | 32.2 | 55.1 | 90.4 | 61.9 |
| 13.9 to 14.6 | 0.6 | 3.0 | 8.3 | 16.8 | 28.0 | 18.0 |
| 15.9 to 16.6 | 0.0 | 0.1 | 0.4 | 2.8 | 0.2 | 0.7 |
| 16.6 to 17.2 | 1.2 | 5.0 | 18.5 | 28.8 | 48.9 | 17.7 |
| 17.2 to 17.9 | 2.1 | 12.0 | 31.6 | 49.8 | 62.0 | 28.7 |
| 17.9 to 18.6 | 1.1 | 8.2 | 15.0 | 29.8 | 37.8 | 16.4 |
| 18.6 to 19.2 | 5.5 | 33.6 | 78.9 | 134.5 | 217.7 | 96.8 |
| 19.2 to 19.9 | 12.5 | 82.2 | 201.9 | 368.1 | 487.0 | 212.6 |
| 19.9 to 20.6 | 1.1 | 7.2 | 21.3 | 28.7 | 46.1 | 18.6 |
| 20.6 to 21.2 | 0.6 | 4.7 | 13.3 | 15.5 | 26.2 | 10.3 |
| 21.2 to 21.9 | 3.6 | 26.7 | 65.2 | 103.3 | 144.3 | 69.6 |
| 21.9 to 22.5 | 10.5 | 55.1 | 144.2 | 252.7 | 333.2 | 158.8 |
| 22.5 to 23.2 | 0.9 | 5.9 | 13.0 | 22.4 | 38.5 | 13.1 |
| 23.9 to 24.5 | 0.1 | 0.3 | 0.6 | 1.4 | 1.4 | 0.7 |
| 24.5 to 25.2 | 6.7 | 41.7 | 101.6 | 186.0 | 260.9 | 120.9 |
| 25.2 to 25.9 | 2.4 | 15.3 | 41.2 | 71.6 | 109.8 | 47.8 |

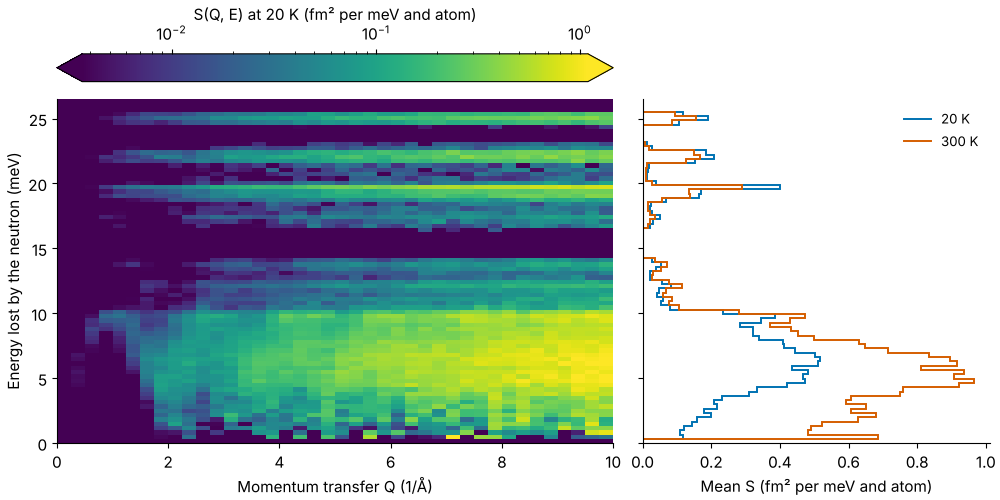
The coherent one-phonon scattering by a powder of F3 at 20 K (left, on a logarithmic scale), and its mean over Q from 2 to 10 1/Å at two temperatures (right). The speckle comes from sampling 100 vectors in each shell of Q.

These are the peaks of the mean spectrum at 20 K. A peak is a bin, 0.33 meV wide, that stands over three combined standard errors above the dip between it and any higher one. The search starts after the first bin that lies wholly above 0.1 THz, and at most the ten highest are listed.

| Energy (meV) | THz | S (fm² per meV and atom) | Standard error of S over ten batches of directions |
| --- | --- | --- | --- |
| 5.5 | 1.32 | 0.4830 | ±0.0112 |
| 6.5 | 1.56 | 0.5154 | ±0.0088 |
| 9.8 | 2.36 | 0.3849 | ±0.0096 |
| 12.1 | 2.93 | 0.0832 | ±0.0027 |
| 13.8 | 3.33 | 0.0547 | ±0.0025 |
| 17.4 | 4.21 | 0.0497 | ±0.0020 |
| 19.7 | 4.77 | 0.4005 | ±0.0069 |
| 22.0 | 5.33 | 0.2069 | ±0.0056 |
| 25.0 | 6.05 | 0.1893 | ±0.0036 |

## Limits

The bars cover the sampling alone. Incoherent scattering, absorption, scattering by several phonons and the modes' widths are left out, as is which Q and E an instrument can reach. Neutrons are strongly absorbed by natural Eu, and that absorption is left out. The potential has no spins, and magnetic scattering is left out. The scattering length of Eu is complex and depends on energy, and one real number is used for it.
